# The search for the structures of RbMgAuBr4

The nominal charges in RbMgAuBr4 are Rb +1, Mg +2, Au +1 and Br -1. A search relaxed 35093 starts, in cells of up to 56 atoms, and found 3249 distinct states, numbered from the lowest. These energies come from a learned interatomic potential, not from DFT, and are for static structures at zero pressure. They are in meV per atom above the lowest state. A structure is given by its space group, its conventional cell in Å and degrees, and one atom of each site, with its Wyckoff position and fractional coordinates. Wave vectors and meshes refer to the primitive cell that was calculated, which isn't always the one printed. An atom's neighbours are those within 1.2 times the distance of its nearest, with each distance scaled by the two atoms' covalent radii, and any within the sum of those radii.

## The course of the search

Of the states, 28 lie within 5 meV/atom of the lowest, 116 within 10, 836 within 25, 2477 within 50 and 3249 within 100. After the first search, 3 more lineages each began from starts of their own, and then all were merged. Before the merger the first search ended at +6.4 meV/atom, and the others at 0.0, +2.8 and +10.8. No start reached the lowest state directly: it came from changing or reordering another, so a lower state may well exist. Within 50 meV/atom of it, starts reached 2478 states, 1967 of them only once and 183 twice. By the Chao1 estimate about 10508 more in that range were missed.

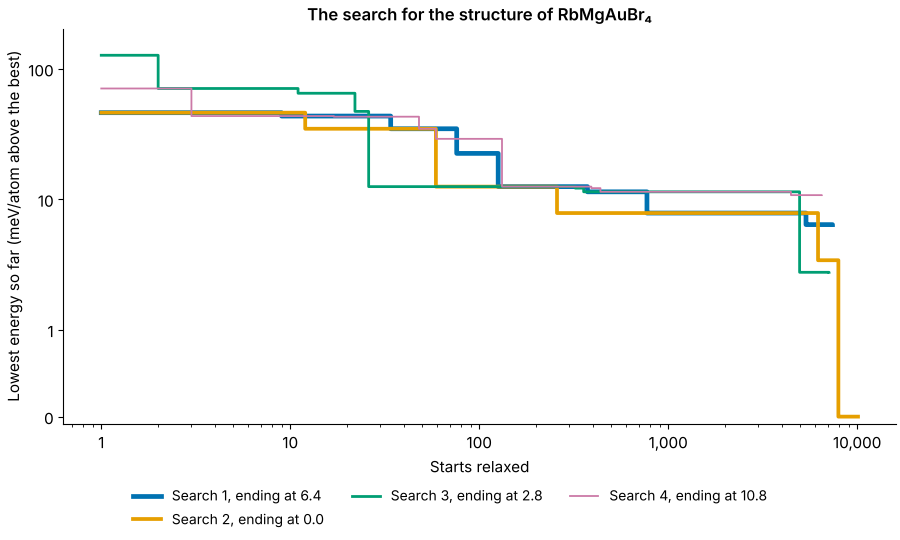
The lowest energy against the number of starts in 4 independent searches, which ended at 6.4, 0.0, 2.8 and 10.8 meV/atom above the lowest state. They were then merged, and 3,960 more starts, not shown, found nothing lower. The energy axis is linear up to 1 meV/atom and logarithmic above.

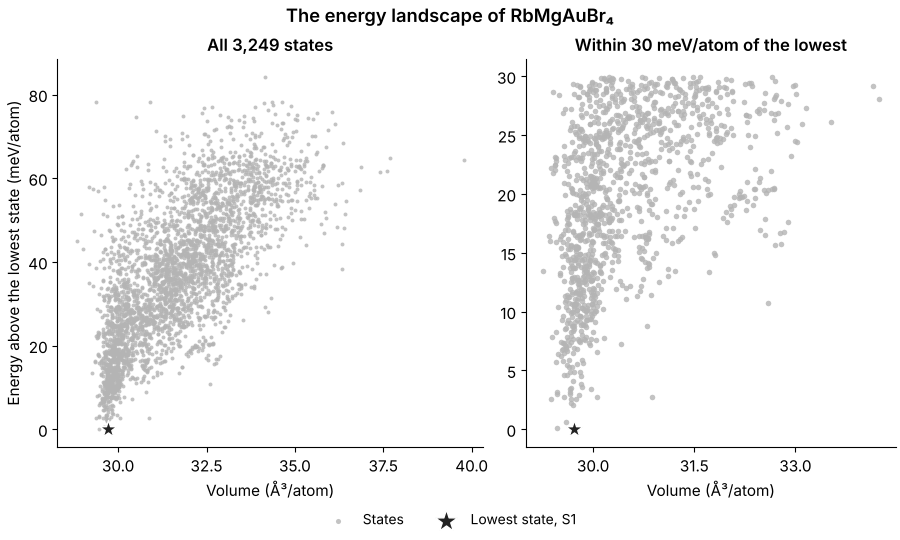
The energy and volume of the 3,249 states that the search relaxed fully, of which 1,183 lie within 30 meV/atom of the lowest. The lowest, S1, has space group P21 and 29.71 Å³/atom. Only the lower starts were followed to the end, so high states are under-counted.

## The low-lying structures

S1, with 28 atoms in the cell that was calculated:
P21; a 9.722, b 6.784, c 13.100, α 90.0, β 105.7, γ 90.0
Rb 2a 0.572 0.338 0.325
Rb 2a 0.923 0.679 0.699
Mg 2a 0.691 0.779 0.044
Mg 2a 0.806 0.298 0.948
Au 2a 0.172 0.200 0.644
Au 2a 0.402 0.797 0.366
Br 2a 0.727 0.956 0.230
Br 2a 0.814 0.175 0.755
Br 2a 0.617 0.906 0.491
Br 2a 0.090 0.921 0.531
Br 2a 0.439 0.606 0.059
Br 2a 0.067 0.470 0.963
Br 2a 0.680 0.619 0.861
Br 2a 0.814 0.455 0.130
Rb has 6 or 9 Br at 3.30–3.83 Å; Mg has 6 Br at 2.59–2.77 Å; Au has 2 Br at 2.39–2.42 Å.
Volume 29.71 Å³/atom. Energy 0.0 meV/atom.
By those neighbours, the Rb polyhedra share corners and edges with one another and form sheets; the Mg polyhedra share corners and edges with one another and form sheets; no two Au share an anion. All the bonds between cations and anions together form a three-dimensional network.

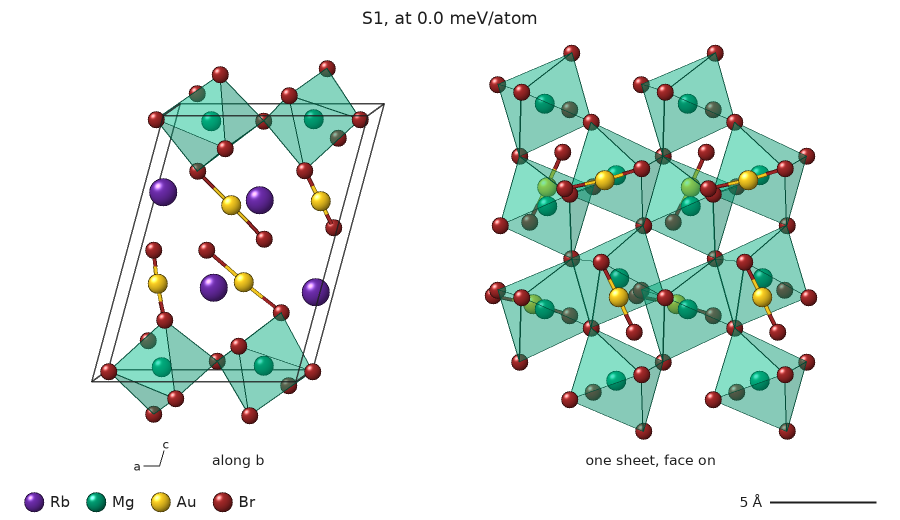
S1, at 0.0 meV/atom, seen along b (left) and as one sheet, face on (right), with its conventional cell outlined. Polyhedra are drawn round Mg, and the bonds of Rb are left out.

S2, with 56 atoms in the cell that was calculated:
P-1; a 6.826, b 13.944, c 18.038, α 74.1, β 88.2, γ 87.5
Rb 2i 0.637 0.433 0.765
Rb 2i 0.142 0.829 0.980
Rb 2i 0.270 0.078 0.747
Rb 2i 0.863 0.694 0.506
Mg 2i 0.265 0.003 0.446
Mg 2i 0.751 0.243 0.305
Mg 2i 0.737 0.495 0.052
Mg 2i 0.237 0.252 0.201
Au 2i 0.680 0.407 0.490
Au 2i 0.382 0.768 0.360
Au 2i 0.285 0.984 0.143
Au 2i 0.765 0.754 0.112
Br 2i 0.120 0.888 0.369
Br 2i 0.554 0.358 0.383
Br 2i 0.855 0.580 0.157
Br 2i 0.393 0.154 0.107
Br 2i 0.847 0.449 0.591
Br 2i 0.189 0.815 0.177
Br 2i 0.289 0.069 0.936
Br 2i 0.670 0.673 0.338
Br 2i 0.432 0.129 0.318
Br 2i 0.925 0.115 0.429
Br 2i 0.559 0.360 0.181
Br 2i 0.069 0.382 0.066
Br 2i 0.411 0.604 0.035
Br 2i 0.941 0.647 0.713
Br 2i 0.595 0.901 0.464
Br 2i 0.074 0.854 0.785
Rb has 7 to 9 Br at 3.26–3.99 Å; Mg has 6 Br at 2.59–2.84 Å; Au has 2 Br at 2.39–2.43 Å.
Volume 29.46 Å³/atom. Energy +0.1 meV/atom.
By those neighbours, the Rb polyhedra share corners, edges and faces with one another and form sheets; the Mg polyhedra share corners and edges with one another and form sheets; no two Au share an anion. All the bonds between cations and anions together form a three-dimensional network.

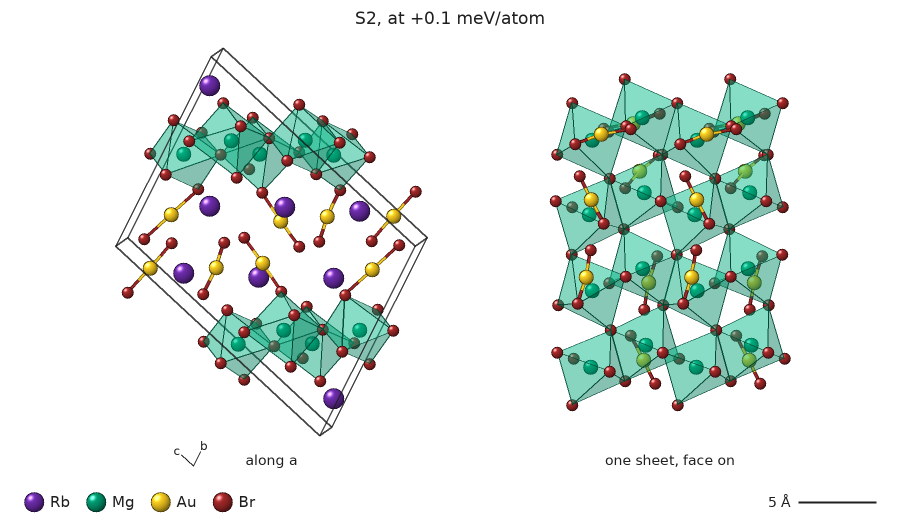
S2, at +0.1 meV/atom, seen along a (left) and as one sheet, face on (right), with its conventional cell outlined. Polyhedra are drawn round Mg, and the bonds of Rb are left out.

S3, with 28 atoms in the cell that was calculated:
P1; a 6.740, b 9.786, c 13.088, α 106.1, β 91.9, γ 90.5
Rb 0.318 0.620 0.298
Rb 0.726 0.424 0.711
Rb 0.906 0.942 0.700
Rb 0.568 0.064 0.306
Mg 0.879 0.703 0.066
Mg 0.376 0.313 0.966
Mg 0.351 0.807 0.955
Mg 0.863 0.198 0.052
Au 0.358 0.107 0.643
Au 0.199 0.273 0.503
Au 0.964 0.405 0.369
Au 0.233 0.666 0.624
Br 0.778 0.729 0.255
Br 0.227 0.310 0.773
Br 0.496 0.755 0.758
Br 0.026 0.189 0.234
Br 0.935 0.626 0.510
Br 0.483 0.407 0.472
Br 0.904 0.140 0.521
Br 0.483 0.904 0.514
Br 0.058 0.440 0.059
Br 0.544 0.570 0.970
Br 0.184 0.064 0.947
Br 0.692 0.937 0.039
Br 0.023 0.678 0.874
Br 0.549 0.318 0.147
Br 0.216 0.839 0.142
Br 0.690 0.194 0.871
Rb has 6 to 9 Br at 3.23–4.02 Å (uncounted ones from 3.96); Mg has 6 Br at 2.53–2.84 Å; Au has 2 Br at 2.40–2.43 Å.
Volume 29.60 Å³/atom. Energy +0.6 meV/atom.
By those neighbours, the Rb polyhedra share corners, edges and faces with one another and form sheets; the Mg polyhedra share corners and edges with one another and form sheets; the Au polyhedra share corners with one another and form isolated groups. All the bonds between cations and anions together form a three-dimensional network.

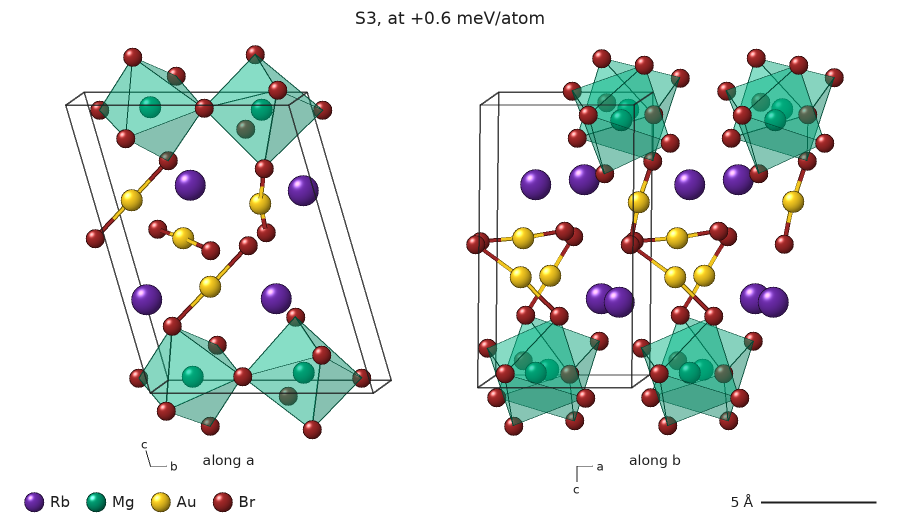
S3, at +0.6 meV/atom, seen along a (left) and along b (right), with its conventional cell outlined. Polyhedra are drawn round Mg, and the bonds of Rb are left out.

S4, with 56 atoms in the cell that was calculated:
P1; a 9.806, b 13.102, c 13.501, α 87.3, β 89.9, γ 73.7
Rb 0.421 0.304 0.797
Rb 0.576 0.705 0.627
Rb 0.110 0.701 0.494
Rb 0.934 0.297 0.706
Rb 0.377 0.312 0.365
Rb 0.553 0.715 0.153
Rb 0.066 0.707 0.062
Rb 0.911 0.306 0.231
Mg 0.296 0.059 0.550
Mg 0.693 0.957 0.801
Mg 0.195 0.949 0.815
Mg 0.809 0.041 0.557
Mg 0.292 0.063 0.044
Mg 0.679 0.972 0.302
Mg 0.191 0.953 0.309
Mg 0.794 0.055 0.058
Au 0.896 0.643 0.841
Au 0.743 0.506 0.929
Au 0.600 0.367 0.537
Au 0.340 0.625 0.893
Au 0.887 0.645 0.321
Au 0.744 0.506 0.429
Au 0.591 0.369 0.018
Au 0.147 0.387 0.966
Br 0.261 0.247 0.601
Br 0.685 0.776 0.887
Br 0.242 0.746 0.754
Br 0.802 0.236 0.971
Br 0.387 0.498 0.582
Br 0.627 0.481 0.778
Br 0.893 0.530 0.565
Br 0.097 0.491 0.809
Br 0.552 0.066 0.957
Br 0.434 0.961 0.718
Br 0.935 0.945 0.901
Br 0.067 0.030 0.645
Br 0.320 0.872 0.981
Br 0.695 0.134 0.713
Br 0.168 0.140 0.877
Br 0.822 0.857 0.646
Br 0.246 0.266 0.105
Br 0.680 0.778 0.378
Br 0.225 0.765 0.257
Br 0.807 0.234 0.481
Br 0.391 0.521 0.050
Br 0.595 0.483 0.294
Br 0.859 0.531 0.079
Br 0.099 0.514 0.275
Br 0.559 0.058 0.464
Br 0.421 0.982 0.214
Br 0.928 0.955 0.394
Br 0.053 0.051 0.140
Br 0.324 0.873 0.478
Br 0.665 0.155 0.213
Br 0.163 0.139 0.381
Br 0.792 0.878 0.146
Rb has 7 to 9 Br at 3.22–3.94 Å; Mg has 6 Br at 2.52–2.82 Å; Au has 2 Br at 2.40–2.44 Å.
Volume 29.70 Å³/atom. Energy +2.1 meV/atom.
By those neighbours, the Rb polyhedra share corners, edges and faces with one another and form sheets; the Mg polyhedra share corners and edges with one another and form sheets; the Au polyhedra share corners with one another and form isolated groups. All the bonds between cations and anions together form a three-dimensional network.

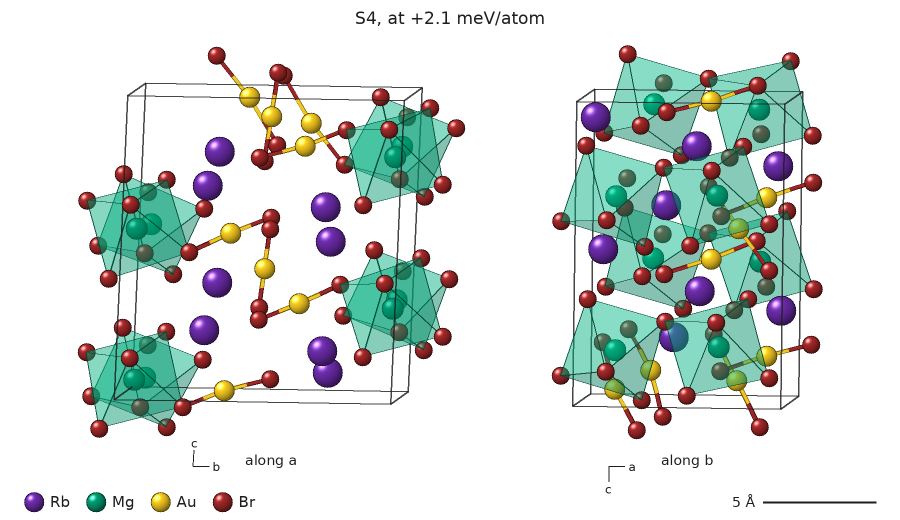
S4, at +2.1 meV/atom, seen along a (left) and along b (right), with its conventional cell outlined. Polyhedra are drawn round Mg, and the bonds of Rb are left out.

S5, with 56 atoms in the cell that was calculated:
P1; a 6.826, b 13.964, c 18.200, α 73.5, β 88.9, γ 88.0
Rb 0.183 0.459 0.245
Rb 0.576 0.810 0.489
Rb 0.823 0.077 0.223
Rb 0.384 0.713 0.991
Rb 0.236 0.946 0.745
Rb 0.667 0.326 0.981
Rb 0.887 0.597 0.714
Rb 0.412 0.197 0.515
Mg 0.788 0.023 0.937
Mg 0.275 0.266 0.796
Mg 0.262 0.517 0.546
Mg 0.756 0.275 0.694
Mg 0.787 0.509 0.441
Mg 0.291 0.752 0.287
Mg 0.263 0.014 0.044
Mg 0.773 0.769 0.184
Au 0.209 0.425 0.977
Au 0.893 0.790 0.850
Au 0.948 0.012 0.487
Au 0.780 0.004 0.638
Au 0.196 0.017 0.355
Au 0.911 0.270 0.353
Au 0.838 0.612 0.994
Au 0.148 0.251 0.128
Br 0.635 0.910 0.861
Br 0.077 0.380 0.871
Br 0.245 0.957 0.558
Br 0.908 0.171 0.601
Br 0.382 0.466 0.077
Br 0.377 0.620 0.628
Br 0.664 0.064 0.406
Br 0.179 0.697 0.826
Br 0.954 0.149 0.811
Br 0.449 0.135 0.922
Br 0.080 0.381 0.673
Br 0.593 0.399 0.563
Br 0.928 0.620 0.517
Br 0.468 0.659 0.197
Br 0.116 0.920 0.955
Br 0.600 0.860 0.276
Br 0.645 0.386 0.360
Br 0.129 0.843 0.384
Br 0.404 0.127 0.126
Br 0.966 0.659 0.101
Br 0.660 0.838 0.672
Br 0.858 0.342 0.151
Br 0.672 0.571 0.892
Br 0.228 0.197 0.330
Br 0.962 0.643 0.304
Br 0.453 0.616 0.412
Br 0.095 0.882 0.171
Br 0.601 0.903 0.062
Br 0.934 0.118 0.026
Br 0.447 0.165 0.711
Br 0.116 0.408 0.460
Br 0.583 0.374 0.779
Rb has 6 to 9 Br at 3.27–3.82 Å; Mg has 6 Br at 2.50–2.92 Å; Au has 2 Br at 2.39–2.44 Å.
Volume 29.68 Å³/atom. Energy +2.2 meV/atom.
By those neighbours, the Rb polyhedra share corners, edges and faces with one another and form sheets; the Mg polyhedra share corners and edges with one another and form sheets; the Au polyhedra share corners with one another and form isolated groups. All the bonds between cations and anions together form a three-dimensional network.

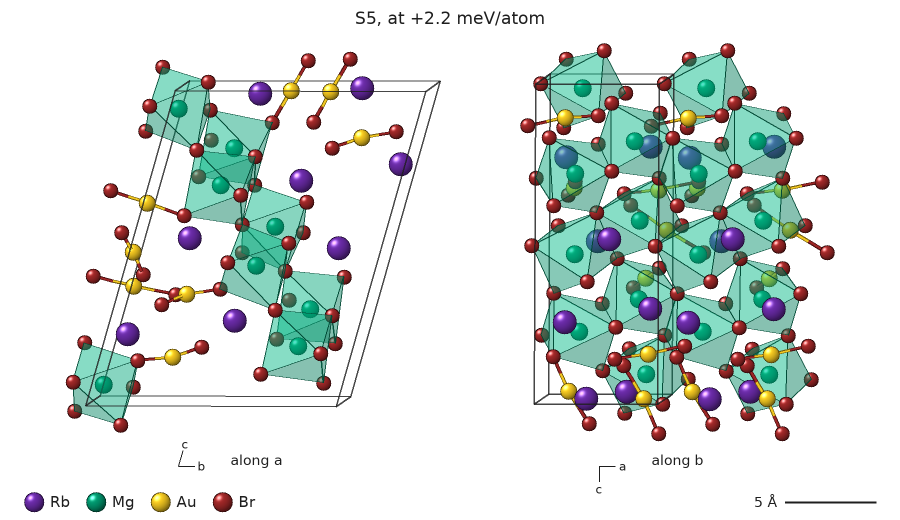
S5, at +2.2 meV/atom, seen along a (left) and along b (right), with its conventional cell outlined. Polyhedra are drawn round Mg, and the bonds of Rb are left out.

S6, with 56 atoms in the cell that was calculated:
P1; a 9.727, b 13.116, c 13.549, α 91.1, β 90.7, γ 105.4
Rb 0.590 0.335 0.086
Rb 0.422 0.715 0.270
Rb 0.932 0.707 0.407
Rb 0.586 0.308 0.579
Rb 0.429 0.682 0.845
Rb 0.956 0.710 0.918
Rb 0.077 0.304 0.669
Rb 0.097 0.308 0.164
Mg 0.707 0.051 0.358
Mg 0.322 0.958 0.103
Mg 0.826 0.958 0.096
Mg 0.210 0.055 0.348
Mg 0.705 0.053 0.860
Mg 0.321 0.961 0.609
Mg 0.817 0.954 0.596
Mg 0.210 0.060 0.849
Au 0.834 0.370 0.403
Au 0.851 0.369 0.910
Au 0.249 0.520 0.448
Au 0.411 0.377 0.360
Au 0.621 0.639 0.096
Au 0.184 0.654 0.642
Au 0.417 0.376 0.856
Au 0.608 0.637 0.612
Br 0.745 0.240 0.274
Br 0.293 0.774 0.037
Br 0.836 0.764 0.155
Br 0.207 0.246 0.421
Br 0.613 0.512 0.308
Br 0.395 0.517 0.056
Br 0.113 0.537 0.302
Br 0.938 0.484 0.050
Br 0.453 0.062 0.446
Br 0.584 0.961 0.190
Br 0.083 0.973 0.011
Br 0.950 0.046 0.264
Br 0.687 0.865 0.433
Br 0.337 0.144 0.191
Br 0.834 0.140 0.022
Br 0.197 0.875 0.268
Br 0.744 0.242 0.780
Br 0.296 0.776 0.517
Br 0.829 0.764 0.656
Br 0.202 0.255 0.912
Br 0.632 0.501 0.807
Br 0.393 0.495 0.590
Br 0.097 0.544 0.781
Br 0.899 0.483 0.547
Br 0.456 0.070 0.945
Br 0.576 0.952 0.693
Br 0.079 0.966 0.511
Br 0.946 0.045 0.763
Br 0.699 0.870 0.935
Br 0.328 0.145 0.689
Br 0.829 0.138 0.521
Br 0.201 0.877 0.769
Rb has 6 to 9 Br at 3.23–4.02 Å (uncounted ones from 3.91); Mg has 6 Br at 2.51–2.79 Å; Au has 2 Br at 2.39–2.44 Å.
Volume 29.75 Å³/atom. Energy +2.5 meV/atom.
By those neighbours, the Rb polyhedra share corners, edges and faces with one another and form sheets; the Mg polyhedra share corners and edges with one another and form sheets; the Au polyhedra share corners with one another and form isolated groups. All the bonds between cations and anions together form a three-dimensional network.

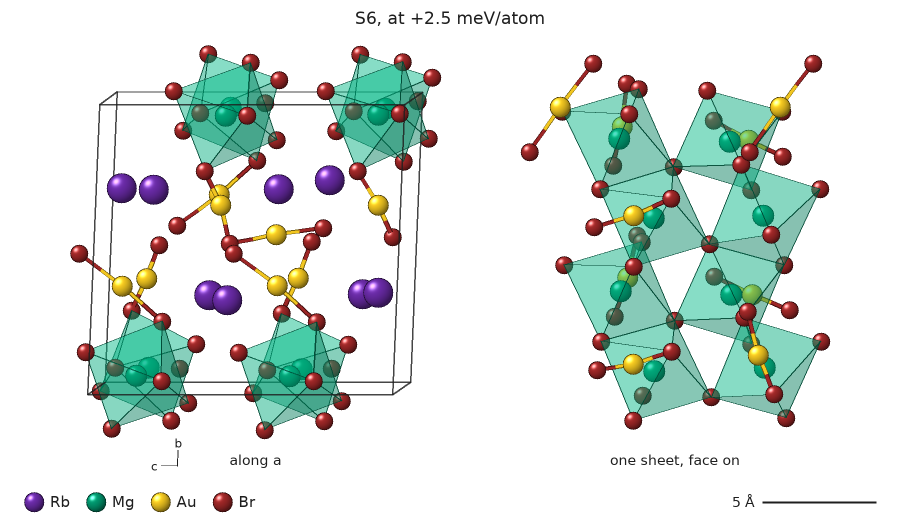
S6, at +2.5 meV/atom, seen along a (left) and as one sheet, face on (right), with its conventional cell outlined. Polyhedra are drawn round Mg, and the bonds of Rb are left out.

S7, with 28 atoms in the cell that was calculated:
P1; a 6.751, b 9.817, c 12.982, α 104.9, β 92.1, γ 90.0
Rb 0.094 0.380 0.703
Rb 0.615 0.571 0.282
Rb 0.808 0.087 0.297
Rb 0.375 0.947 0.694
Mg 0.700 0.292 0.935
Mg 0.215 0.682 0.038
Mg 0.188 0.184 0.042
Mg 0.687 0.795 0.950
Au 0.182 0.884 0.364
Au 0.960 0.743 0.498
Au 0.744 0.595 0.627
Au 0.254 0.394 0.379
Br 0.571 0.280 0.749
Br 0.104 0.666 0.232
Br 0.329 0.191 0.238
Br 0.822 0.807 0.764
Br 0.716 0.385 0.484
Br 0.243 0.601 0.529
Br 0.677 0.881 0.471
Br 0.230 0.105 0.495
Br 0.880 0.556 0.947
Br 0.381 0.422 0.036
Br 0.020 0.923 0.050
Br 0.517 0.057 0.959
Br 0.873 0.310 0.126
Br 0.360 0.677 0.855
Br 0.024 0.157 0.857
Br 0.538 0.809 0.134
Rb has 7 or 8 Br at 3.35–3.83 Å; Mg has 6 Br at 2.51–2.83 Å; Au has 2 Br at 2.40–2.45 Å.
Volume 29.67 Å³/atom. Energy +2.5 meV/atom.
By those neighbours, the Rb polyhedra share corners, edges and faces with one another and form sheets; the Mg polyhedra share corners and edges with one another and form sheets; the Au polyhedra share corners with one another and form isolated groups. All the bonds between cations and anions together form a three-dimensional network.

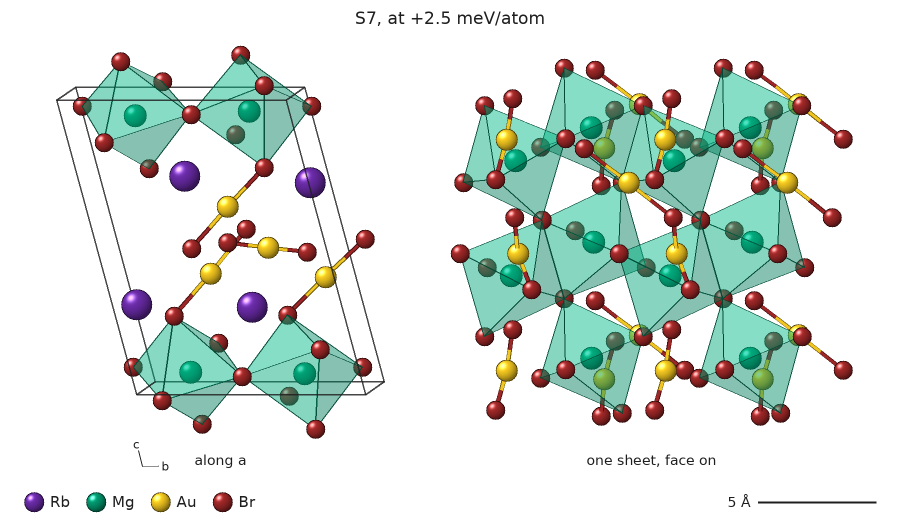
S7, at +2.5 meV/atom, seen along a (left) and as one sheet, face on (right), with its conventional cell outlined. Polyhedra are drawn round Mg, and the bonds of Rb are left out.

S8, with 28 atoms in the cell that was calculated:
P21; a 9.939, b 6.773, c 12.602, α 90.0, β 104.2, γ 90.0
Rb 2a 0.592 0.420 0.804
Rb 2a 0.907 0.730 0.196
Mg 2a 0.697 0.816 0.549
Mg 2a 0.803 0.333 0.451
Au 2a 0.112 0.377 0.119
Au 2a 0.388 0.776 0.880
Br 2a 0.678 0.939 0.743
Br 2a 0.823 0.211 0.257
Br 2a 0.604 0.802 0.015
Br 2a 0.104 0.853 0.016
Br 2a 0.432 0.640 0.547
Br 2a 0.068 0.509 0.453
Br 2a 0.681 0.655 0.360
Br 2a 0.819 0.495 0.640
Rb has 8 Br at 3.33–3.74 Å; Mg has 6 Br at 2.59–2.89 Å; Au has 2 Br at 2.40–2.41 Å.
Volume 29.37 Å³/atom. Energy +2.6 meV/atom.
By those neighbours, the Rb polyhedra share corners and edges with one another and form sheets; the Mg polyhedra share corners and edges with one another and form sheets; no two Au share an anion. All the bonds between cations and anions together form a three-dimensional network.

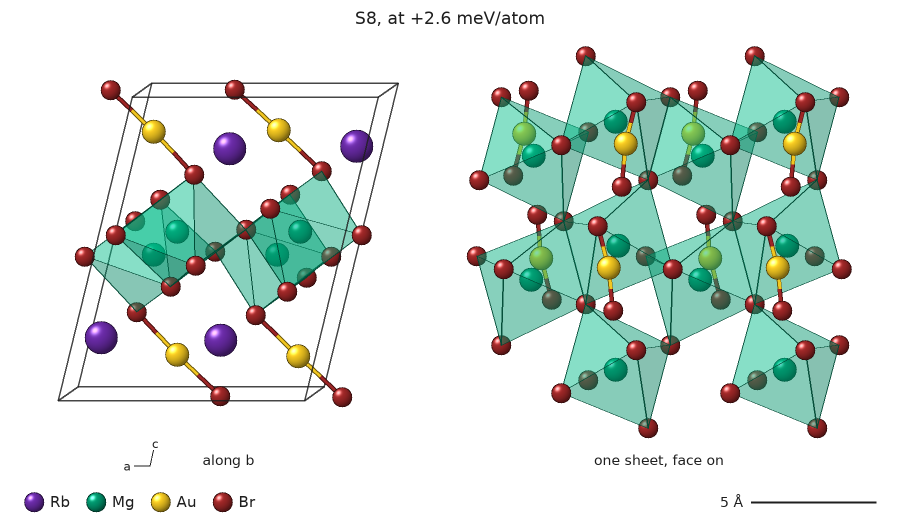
S8, at +2.6 meV/atom, seen along b (left) and as one sheet, face on (right), with its conventional cell outlined. Polyhedra are drawn round Mg, and the bonds of Rb are left out.

S9, with 56 atoms in the cell that was calculated:
P21; a 12.893, b 6.774, c 19.636, α 90.0, β 105.1, γ 90.0
Rb 2a 0.190 0.101 0.204
Rb 2a 0.820 0.662 0.287
Rb 2a 0.808 0.798 0.048
Rb 2a 0.199 0.311 0.462
Mg 2a 0.453 0.714 0.154
Mg 2a 0.543 0.216 0.347
Mg 2a 0.546 0.199 0.098
Mg 2a 0.445 0.693 0.403
Au 2a 0.861 0.303 0.414
Au 2a 0.128 0.660 0.053
Au 2a 0.128 0.712 0.304
Au 2a 0.869 0.222 0.200
Br 2a 0.266 0.573 0.157
Br 2a 0.733 0.046 0.365
Br 2a 0.739 0.328 0.095
Br 2a 0.252 0.812 0.413
Br 2a 0.004 0.639 0.193
Br 2a 0.002 0.131 0.305
Br 2a 0.973 0.586 0.453
Br 2a 0.009 0.206 0.054
Br 2a 0.446 0.890 0.283
Br 2a 0.554 0.388 0.219
Br 2a 0.535 0.023 0.467
Br 2a 0.452 0.522 0.033
Br 2a 0.636 0.877 0.159
Br 2a 0.356 0.372 0.339
Br 2a 0.360 0.036 0.090
Br 2a 0.630 0.541 0.406
Rb has 7 to 9 Br at 3.31–3.92 Å; Mg has 6 Br at 2.58–2.85 Å; Au has 2 Br at 2.39–2.42 Å.
Volume 29.56 Å³/atom. Energy +2.7 meV/atom.
By those neighbours, the Rb polyhedra share corners, edges and faces with one another and form sheets; the Mg polyhedra share corners and edges with one another and form sheets; no two Au share an anion. All the bonds between cations and anions together form a three-dimensional network.

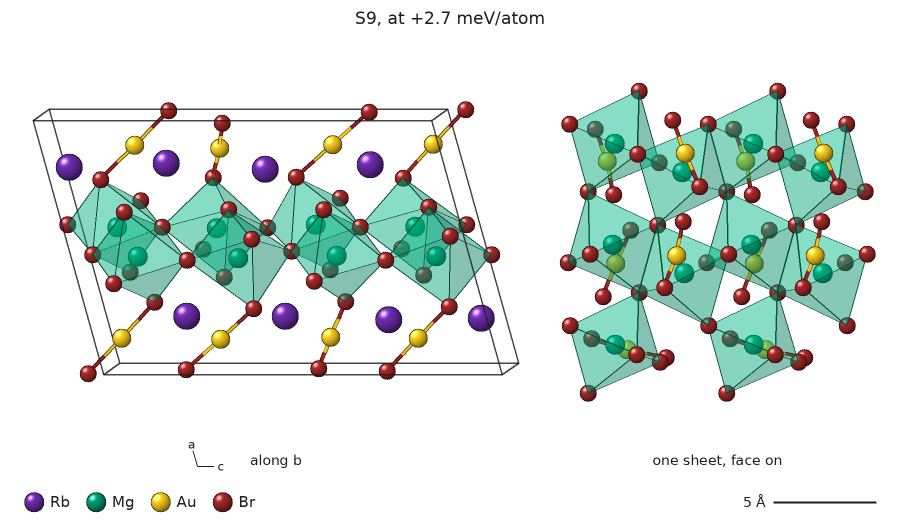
S9, at +2.7 meV/atom, seen along b (left) and as one sheet, face on (right), with its conventional cell outlined. Polyhedra are drawn round Mg, and the bonds of Rb are left out.

S10, with 14 atoms in the cell that was calculated:
P-1; a 6.630, b 7.366, c 9.479, α 72.9, β 77.7, γ 87.2
Rb 2i 0.027 0.352 0.295
Mg 2i 0.724 0.917 0.093
Au 1f 0.500 0.000 0.500
Au 1h 0.500 0.500 0.500
Br 2i 0.544 0.557 0.233
Br 2i 0.178 0.096 0.629
Br 2i 0.072 0.755 0.020
Br 2i 0.622 0.922 0.840
Rb has 7 Br at 3.30–3.67 Å; Mg has 6 Br at 2.57–2.82 Å; Au has 2 Br at 2.40–2.41 Å.
Volume 30.88 Å³/atom. Energy +2.8 meV/atom.
By those neighbours, the Rb polyhedra share corners and edges with one another and form sheets; the Mg polyhedra share edges with one another and form chains; no two Au share an anion. All the bonds between cations and anions together form a three-dimensional network.

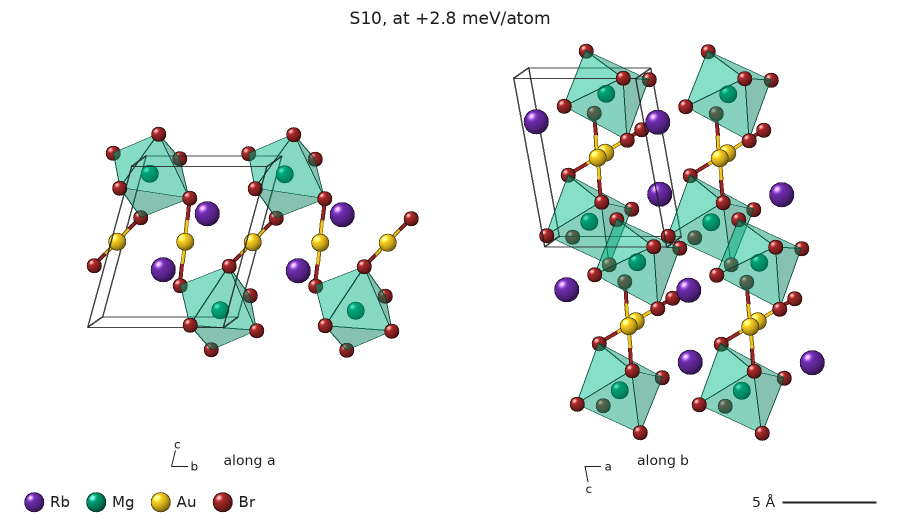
S10, at +2.8 meV/atom, seen along a (left) and along b (right), with its conventional cell outlined. Polyhedra are drawn round Mg, and the bonds of Rb are left out.

S11, with 28 atoms in the cell that was calculated:
P1; a 6.750, b 9.809, c 13.045, α 83.5, β 78.7, γ 89.5
Rb 0.838 0.527 0.717
Rb 0.173 0.468 0.286
Rb 0.014 0.986 0.309
Rb 0.614 0.986 0.695
Mg 0.189 0.673 0.935
Mg 0.647 0.300 0.037
Mg 0.665 0.797 0.044
Mg 0.193 0.163 0.951
Au 0.533 0.166 0.356
Au 0.641 0.352 0.506
Au 0.245 0.303 0.644
Au 0.652 0.732 0.357
Br 0.378 0.665 0.750
Br 0.706 0.348 0.230
Br 0.431 0.791 0.235
Br 0.113 0.111 0.768
Br 0.900 0.687 0.466
Br 0.349 0.502 0.516
Br 0.936 0.214 0.498
Br 0.370 0.985 0.482
Br 0.007 0.404 0.943
Br 0.481 0.556 0.029
Br 0.830 0.057 0.058
Br 0.364 0.911 0.961
Br 0.961 0.686 0.121
Br 0.551 0.262 0.857
Br 0.883 0.788 0.860
Br 0.291 0.202 0.130
Rb has 6 to 9 Br at 3.27–4.02 Å (uncounted ones from 4.09); Mg has 6 Br at 2.51–2.90 Å; Au has 2 Br at 2.39–2.44 Å.
Volume 30.06 Å³/atom. Energy +2.8 meV/atom.
By those neighbours, the Rb polyhedra share corners and edges with one another and form sheets; the Mg polyhedra share corners and edges with one another and form sheets; the Au polyhedra share corners with one another and form isolated groups. All the bonds between cations and anions together form a three-dimensional network.

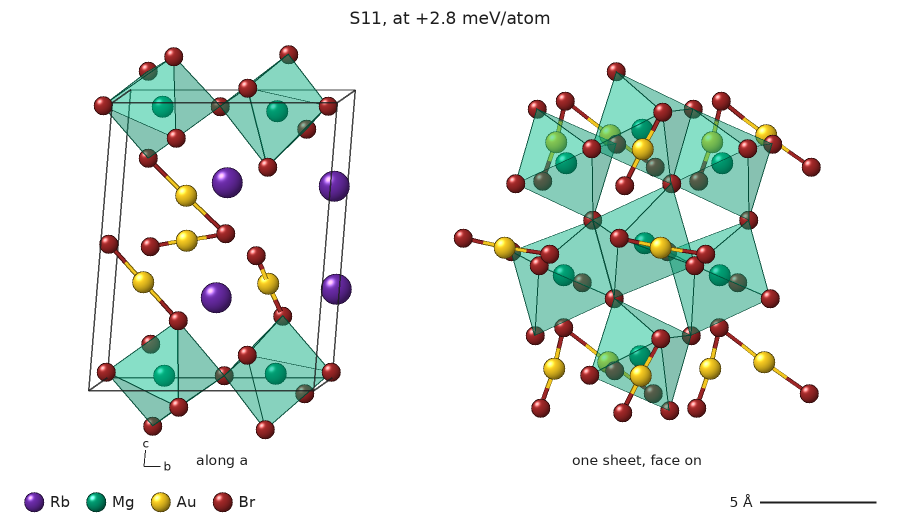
S11, at +2.8 meV/atom, seen along a (left) and as one sheet, face on (right), with its conventional cell outlined. Polyhedra are drawn round Mg, and the bonds of Rb are left out.

S12, with 56 atoms in the cell that was calculated:
P1; a 6.793, b 9.719, c 25.333, α 90.1, β 94.3, γ 90.0
Rb 0.940 0.982 0.665
Rb 0.266 0.512 0.851
Rb 0.130 0.989 0.839
Rb 0.831 0.471 0.650
Rb 0.793 0.602 0.161
Rb 0.340 0.871 0.337
Rb 0.186 0.388 0.348
Rb 0.633 0.084 0.152
Mg 0.343 0.748 0.522
Mg 0.698 0.726 0.977
Mg 0.713 0.227 0.974
Mg 0.359 0.247 0.524
Mg 0.202 0.374 0.024
Mg 0.823 0.097 0.477
Mg 0.845 0.596 0.474
Mg 0.223 0.877 0.023
Au 0.659 0.825 0.816
Au 0.309 0.726 0.682
Au 0.382 0.396 0.689
Au 0.763 0.235 0.815
Au 0.697 0.117 0.321
Au 0.156 0.356 0.180
Au 0.260 0.783 0.181
Au 0.796 0.690 0.317
Br 0.537 0.783 0.616
Br 0.810 0.665 0.880
Br 0.523 0.196 0.880
Br 0.579 0.510 0.758
Br 0.209 0.270 0.619
Br 0.026 0.257 0.757
Br 0.522 0.983 0.751
Br 0.055 0.705 0.744
Br 0.167 0.003 0.523
Br 0.523 0.472 0.980
Br 0.887 0.968 0.972
Br 0.531 0.501 0.523
Br 0.020 0.326 0.933
Br 0.686 0.151 0.569
Br 0.031 0.663 0.564
Br 0.360 0.810 0.933
Br 0.399 0.404 0.117
Br 0.971 0.065 0.384
Br 0.689 0.521 0.378
Br 0.120 0.953 0.120
Br 0.388 0.618 0.244
Br 0.891 0.856 0.254
Br 0.401 0.155 0.264
Br 0.890 0.321 0.235
Br 0.033 0.636 0.029
Br 0.650 0.838 0.470
Br 0.016 0.342 0.480
Br 0.394 0.130 0.018
Br 0.157 0.685 0.430
Br 0.560 0.791 0.068
Br 0.893 0.275 0.066
Br 0.491 0.192 0.433
Rb has 6 to 9 Br at 3.24–3.86 Å; Mg has 6 Br at 2.58–2.79 Å; Au has 2 Br at 2.39–2.43 Å.
Volume 29.79 Å³/atom. Energy +3.0 meV/atom.
By those neighbours, the Rb polyhedra share corners, edges and faces with one another and form sheets; the Mg polyhedra share corners and edges with one another and form sheets; no two Au share an anion. All the bonds between cations and anions together form a three-dimensional network.

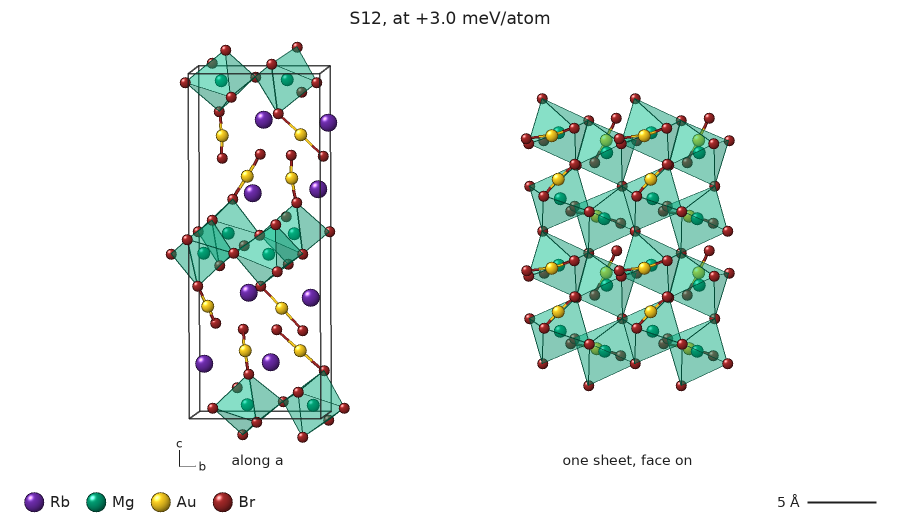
S12, at +3.0 meV/atom, seen along a (left) and as one sheet, face on (right), with its conventional cell outlined. Polyhedra are drawn round Mg, and the bonds of Rb are left out.

S13, with 56 atoms in the cell that was calculated:
P1; a 9.780, b 12.976, c 13.543, α 89.4, β 89.9, γ 75.1
Rb 0.618 0.689 0.968
Rb 0.441 0.279 0.715
Rb 0.937 0.292 0.597
Rb 0.592 0.698 0.420
Rb 0.427 0.320 0.164
Rb 0.910 0.293 0.106
Rb 0.055 0.698 0.327
Rb 0.097 0.685 0.838
Mg 0.710 0.940 0.647
Mg 0.323 0.030 0.895
Mg 0.825 0.040 0.906
Mg 0.211 0.941 0.656
Mg 0.708 0.942 0.150
Mg 0.321 0.041 0.394
Mg 0.814 0.046 0.409
Mg 0.204 0.945 0.155
Au 0.836 0.625 0.604
Au 0.128 0.363 0.934
Au 0.253 0.481 0.542
Au 0.412 0.619 0.636
Au 0.624 0.370 0.895
Au 0.177 0.351 0.355
Au 0.407 0.627 0.149
Au 0.606 0.372 0.389
Br 0.743 0.749 0.734
Br 0.338 0.221 0.956
Br 0.827 0.234 0.840
Br 0.201 0.753 0.588
Br 0.617 0.476 0.670
Br 0.411 0.500 0.938
Br 0.131 0.457 0.692
Br 0.917 0.504 0.927
Br 0.452 0.937 0.559
Br 0.586 0.030 0.811
Br 0.082 0.041 0.991
Br 0.952 0.951 0.741
Br 0.692 0.130 0.570
Br 0.338 0.846 0.817
Br 0.842 0.857 0.986
Br 0.201 0.123 0.735
Br 0.731 0.757 0.213
Br 0.297 0.226 0.481
Br 0.825 0.244 0.353
Br 0.191 0.750 0.095
Br 0.630 0.504 0.186
Br 0.390 0.513 0.399
Br 0.087 0.459 0.212
Br 0.902 0.520 0.457
Br 0.447 0.939 0.060
Br 0.573 0.054 0.310
Br 0.079 0.036 0.492
Br 0.942 0.964 0.243
Br 0.691 0.127 0.064
Br 0.319 0.858 0.318
Br 0.828 0.860 0.485
Br 0.200 0.130 0.230
Rb has 6 to 9 Br at 3.24–3.95 Å (uncounted ones from 4.02); Mg has 6 Br at 2.49–2.84 Å; Au has 2 Br at 2.39–2.45 Å.
Volume 29.66 Å³/atom. Energy +3.0 meV/atom.
By those neighbours, the Rb polyhedra share corners, edges and faces with one another and form sheets; the Mg polyhedra share corners and edges with one another and form sheets; the Au polyhedra share corners with one another and form isolated groups. All the bonds between cations and anions together form a three-dimensional network.

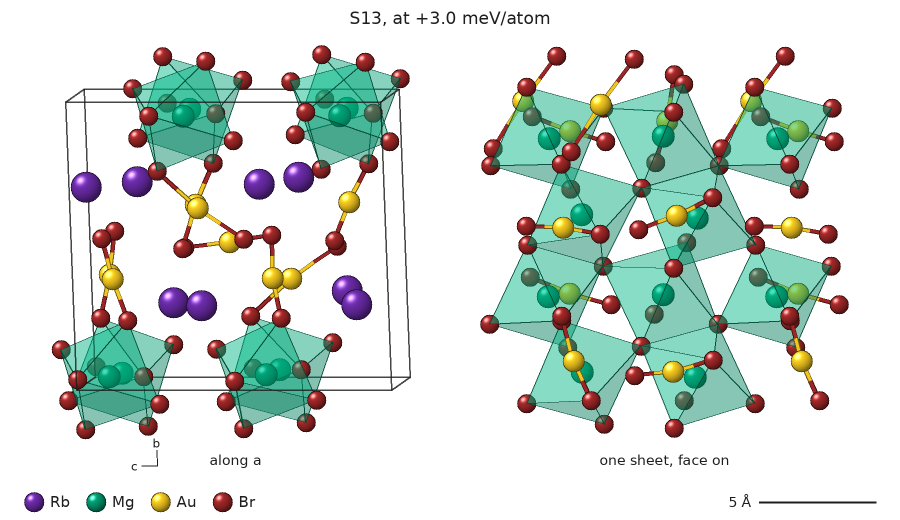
S13, at +3.0 meV/atom, seen along a (left) and as one sheet, face on (right), with its conventional cell outlined. Polyhedra are drawn round Mg, and the bonds of Rb are left out.

S14, with 56 atoms in the cell that was calculated:
P21; a 14.064, b 6.756, c 18.008, α 90.0, β 105.3, γ 90.0
Rb 2a 0.309 0.663 0.107
Rb 2a 0.199 0.158 0.411
Rb 2a 0.415 0.432 0.628
Rb 2a 0.955 0.330 0.146
Mg 2a 0.375 0.259 0.929
Mg 2a 0.121 0.755 0.572
Mg 2a 0.363 0.740 0.826
Mg 2a 0.881 0.736 0.322
Au 2a 0.384 0.523 0.388
Au 2a 0.115 0.183 0.999
Au 2a 0.376 0.306 0.245
Au 2a 0.850 0.299 0.736
Br 2a 0.291 0.141 0.038
Br 2a 0.227 0.633 0.487
Br 2a 0.450 0.886 0.726
Br 2a 0.328 0.811 0.306
Br 2a 0.200 0.276 0.216
Br 2a 0.446 0.233 0.463
Br 2a 0.514 0.433 0.055
Br 2a 0.993 0.929 0.442
Br 2a 0.226 0.570 0.703
Br 2a 0.985 0.414 0.342
Br 2a 0.530 0.919 0.162
Br 2a 0.772 0.583 0.399
Br 2a 0.975 0.848 0.218
Br 2a 0.938 0.189 0.957
Br 2a 0.749 0.565 0.185
Br 2a 0.267 0.578 0.915
Rb has 8 or 9 Br at 3.37–4.06 Å; Mg has 6 Br at 2.53–2.90 Å; Au has 2 Br at 2.40–2.44 Å.
Volume 29.47 Å³/atom. Energy +3.0 meV/atom.
By those neighbours, the Rb polyhedra share corners, edges and faces with one another and form sheets; the Mg polyhedra share corners and edges with one another and form sheets; the Au polyhedra share corners with one another and form isolated groups. All the bonds between cations and anions together form a three-dimensional network.

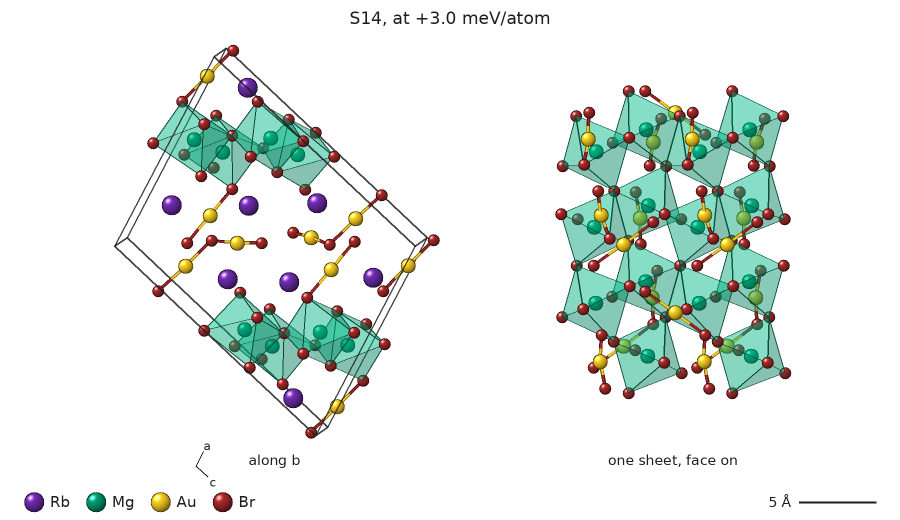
S14, at +3.0 meV/atom, seen along b (left) and as one sheet, face on (right), with its conventional cell outlined. Polyhedra are drawn round Mg, and the bonds of Rb are left out.

S15, with 56 atoms in the cell that was calculated:
P1; a 6.769, b 14.047, c 18.270, α 107.0, β 90.1, γ 91.5
Rb 0.819 0.579 0.238
Rb 0.299 0.672 0.988
Rb 0.133 0.434 0.727
Rb 0.633 0.298 0.992
Rb 0.959 0.063 0.768
Rb 0.361 0.192 0.476
Rb 0.173 0.925 0.222
Rb 0.696 0.797 0.503
Mg 0.266 0.491 0.436
Mg 0.755 0.751 0.792
Mg 0.788 0.502 0.541
Mg 0.297 0.241 0.185
Mg 0.281 0.993 0.936
Mg 0.775 0.255 0.290
Mg 0.792 0.995 0.041
Mg 0.288 0.744 0.685
Au 0.635 0.518 0.878
Au 0.184 0.727 0.356
Au 0.272 0.504 0.133
Au 0.730 0.235 0.613
Au 0.853 0.092 0.472
Au 0.529 0.243 0.752
Au 0.262 0.906 0.500
Au 0.773 0.731 0.094
Br 0.435 0.608 0.361
Br 0.905 0.628 0.863
Br 0.644 0.408 0.636
Br 0.161 0.333 0.086
Br 0.368 0.677 0.177
Br 0.868 0.561 0.049
Br 0.342 0.428 0.900
Br 0.836 0.301 0.822
Br 0.106 0.367 0.304
Br 0.594 0.867 0.925
Br 0.096 0.854 0.810
Br 0.470 0.105 0.064
Br 0.112 0.893 0.025
Br 0.618 0.351 0.203
Br 0.954 0.096 0.960
Br 0.432 0.643 0.768
Br 0.427 0.091 0.854
Br 0.954 0.130 0.358
Br 0.667 0.901 0.143
Br 0.121 0.861 0.606
Br 0.768 0.053 0.589
Br 0.247 0.188 0.666
Br 0.431 0.952 0.399
Br 0.904 0.822 0.339
Br 0.608 0.854 0.705
Br 0.597 0.378 0.420
Br 0.966 0.133 0.170
Br 0.950 0.637 0.663
Br 0.100 0.392 0.522
Br 0.454 0.611 0.559
Br 0.946 0.592 0.450
Br 0.457 0.145 0.274
Rb has 6 to 9 Br at 3.26–3.92 Å (uncounted ones from 3.99); Mg has 6 Br at 2.51–2.81 Å; Au has 2 Br at 2.39–2.47 Å.
Volume 29.65 Å³/atom. Energy +3.1 meV/atom.
By those neighbours, the Rb polyhedra share corners, edges and faces with one another and form sheets; the Mg polyhedra share corners and edges with one another and form sheets; the Au polyhedra share corners with one another and form isolated groups. All the bonds between cations and anions together form a three-dimensional network.

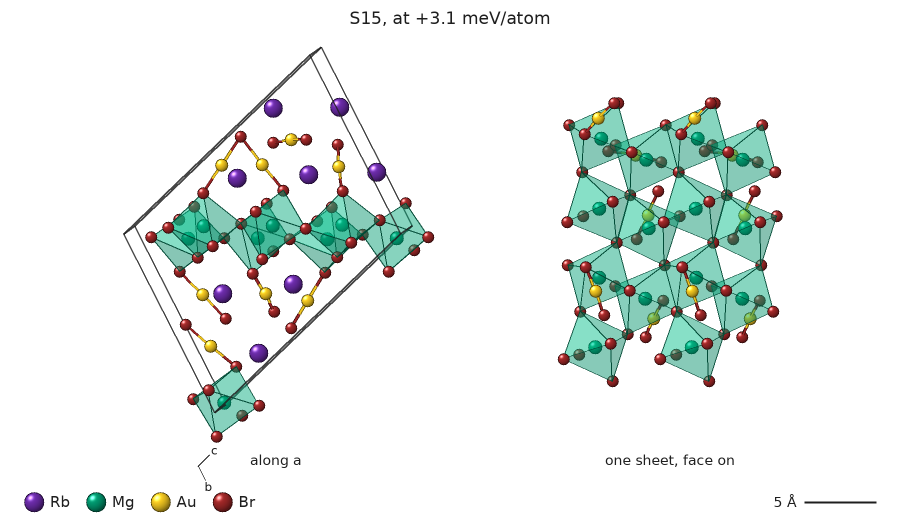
S15, at +3.1 meV/atom, seen along a (left) and as one sheet, face on (right), with its conventional cell outlined. Polyhedra are drawn round Mg, and the bonds of Rb are left out.

S16, with 56 atoms in the cell that was calculated:
P1; a 6.783, b 14.015, c 18.067, α 74.0, β 88.8, γ 89.4
Rb 0.130 0.440 0.247
Rb 0.635 0.313 0.974
Rb 0.890 0.557 0.722
Rb 0.379 0.708 0.984
Rb 0.141 0.934 0.767
Rb 0.641 0.825 0.463
Rb 0.769 0.087 0.228
Rb 0.333 0.176 0.503
Mg 0.754 0.506 0.431
Mg 0.243 0.244 0.789
Mg 0.229 0.495 0.534
Mg 0.743 0.764 0.180
Mg 0.738 0.002 0.930
Mg 0.258 0.752 0.286
Mg 0.217 0.003 0.038
Mg 0.719 0.254 0.685
Au 0.186 0.415 0.972
Au 0.718 0.245 0.372
Au 0.834 0.600 0.000
Au 0.281 0.755 0.602
Au 0.209 0.016 0.348
Au 0.478 0.745 0.748
Au 0.779 0.985 0.628
Au 0.117 0.241 0.119
Br 0.634 0.418 0.326
Br 0.059 0.360 0.867
Br 0.367 0.581 0.635
Br 0.948 0.650 0.108
Br 0.352 0.464 0.072
Br 0.830 0.334 0.141
Br 0.691 0.561 0.892
Br 0.183 0.683 0.820
Br 0.931 0.645 0.306
Br 0.407 0.120 0.914
Br 0.053 0.360 0.663
Br 0.556 0.891 0.058
Br 0.890 0.103 0.019
Br 0.432 0.654 0.200
Br 0.066 0.897 0.958
Br 0.554 0.357 0.768
Br 0.620 0.901 0.844
Br 0.125 0.843 0.390
Br 0.373 0.121 0.114
Br 0.860 0.158 0.588
Br 0.239 0.932 0.569
Br 0.765 0.805 0.664
Br 0.770 0.069 0.420
Br 0.282 0.189 0.307
Br 0.913 0.138 0.804
Br 0.427 0.618 0.416
Br 0.061 0.880 0.173
Br 0.557 0.382 0.549
Br 0.907 0.603 0.521
Br 0.404 0.147 0.699
Br 0.075 0.398 0.447
Br 0.573 0.861 0.270
Rb has 7 to 9 Br at 3.31–3.99 Å; Mg has 6 Br at 2.53–2.85 Å; Au has 2 Br at 2.39–2.45 Å.
Volume 29.47 Å³/atom. Energy +3.2 meV/atom.
By those neighbours, the Rb polyhedra share corners, edges and faces with one another and form sheets; the Mg polyhedra share corners and edges with one another and form sheets; the Au polyhedra share corners with one another and form isolated groups. All the bonds between cations and anions together form a three-dimensional network.

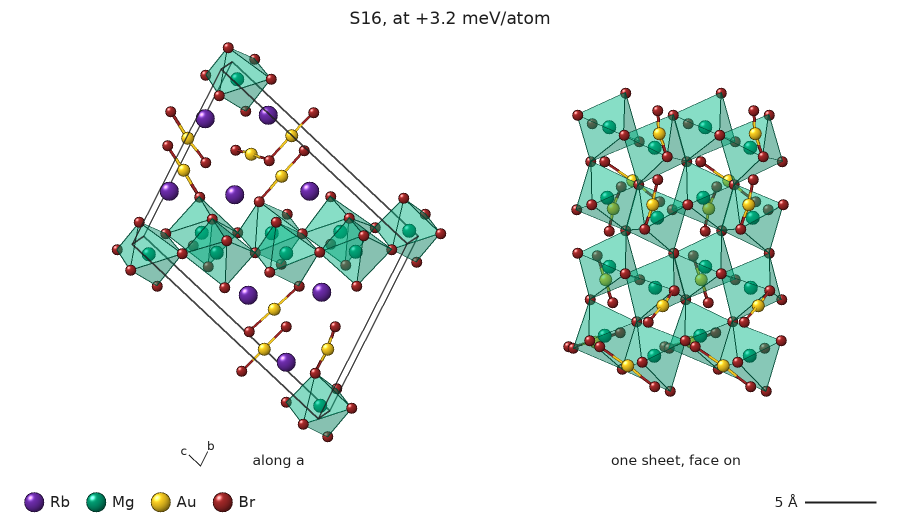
S16, at +3.2 meV/atom, seen along a (left) and as one sheet, face on (right), with its conventional cell outlined. Polyhedra are drawn round Mg, and the bonds of Rb are left out.

S17, with 28 atoms in the cell that was calculated:
P-1; a 6.874, b 9.771, c 12.799, α 104.9, β 91.4, γ 91.0
Rb 2i 0.657 0.322 0.303
Rb 2i 0.149 0.185 0.703
Mg 2i 0.260 0.443 0.052
Mg 2i 0.761 0.058 0.953
Au 2i 0.698 0.085 0.603
Au 2i 0.358 0.598 0.371
Br 2i 0.106 0.472 0.245
Br 2i 0.566 0.026 0.759
Br 2i 0.869 0.143 0.458
Br 2i 0.353 0.325 0.517
Br 2i 0.433 0.183 0.046
Br 2i 0.927 0.314 0.955
Br 2i 0.411 0.438 0.866
Br 2i 0.935 0.068 0.140
Rb has 8 Br at 3.28–3.73 Å; Mg has 6 Br at 2.59–2.81 Å; Au has 2 Br at 2.40–2.43 Å.
Volume 29.66 Å³/atom. Energy +3.4 meV/atom.
By those neighbours, the Rb polyhedra share corners, edges and faces with one another and form sheets; the Mg polyhedra share corners and edges with one another and form sheets; no two Au share an anion. All the bonds between cations and anions together form a three-dimensional network.

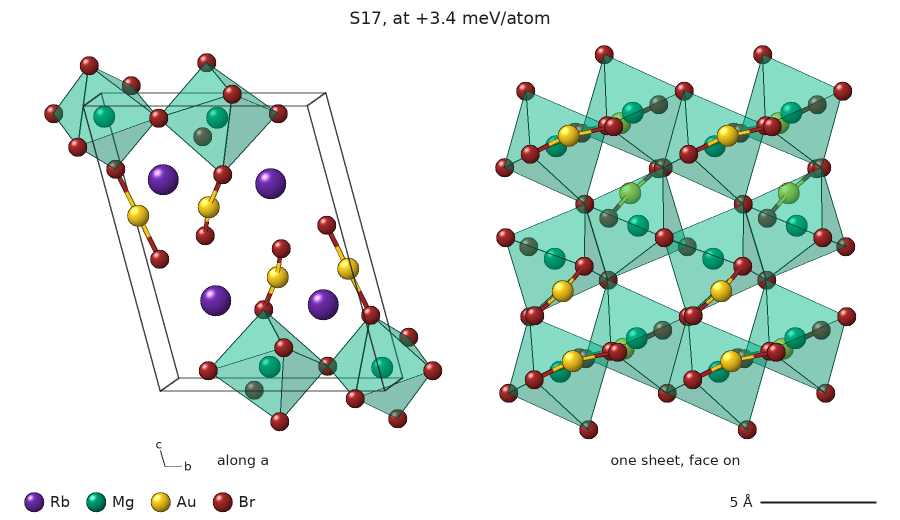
S17, at +3.4 meV/atom, seen along a (left) and as one sheet, face on (right), with its conventional cell outlined. Polyhedra are drawn round Mg, and the bonds of Rb are left out.

S18, with 56 atoms in the cell that was calculated:
P1; a 6.810, b 14.084, c 18.319, α 72.7, β 89.7, γ 89.9
Rb 0.125 0.563 0.756
Rb 0.616 0.679 0.033
Rb 0.914 0.458 0.253
Rb 0.265 0.321 0.003
Rb 0.073 0.073 0.233
Rb 0.647 0.197 0.523
Rb 0.802 0.933 0.765
Rb 0.302 0.803 0.493
Mg 0.723 0.496 0.558
Mg 0.229 0.754 0.201
Mg 0.204 0.509 0.454
Mg 0.700 0.242 0.807
Mg 0.727 0.998 0.057
Mg 0.223 0.255 0.703
Mg 0.210 0.004 0.955
Mg 0.705 0.752 0.308
Au 0.720 0.266 0.109
Au 0.805 0.728 0.642
Au 0.633 0.466 0.900
Au 0.288 0.244 0.386
Au 0.165 0.093 0.521
Au 0.551 0.257 0.260
Au 0.741 0.912 0.495
Au 0.137 0.778 0.872
Br 0.559 0.604 0.643
Br 0.105 0.656 0.116
Br 0.357 0.419 0.360
Br 0.879 0.352 0.881
Br 0.360 0.563 0.920
Br 0.854 0.681 0.862
Br 0.847 0.432 0.072
Br 0.256 0.313 0.187
Br 0.890 0.361 0.682
Br 0.403 0.891 0.078
Br 0.042 0.647 0.331
Br 0.531 0.123 0.937
Br 0.886 0.902 0.972
Br 0.384 0.352 0.786
Br 0.045 0.105 0.038
Br 0.556 0.648 0.228
Br 0.584 0.099 0.147
Br 0.048 0.129 0.633
Br 0.386 0.898 0.875
Br 0.882 0.870 0.388
Br 0.286 0.060 0.406
Br 0.829 0.201 0.343
Br 0.567 0.954 0.596
Br 0.087 0.826 0.654
Br 0.899 0.870 0.188
Br 0.394 0.382 0.573
Br 0.032 0.133 0.824
Br 0.538 0.621 0.439
Br 0.886 0.406 0.467
Br 0.390 0.860 0.289
Br 0.047 0.597 0.546
Br 0.536 0.145 0.721
Rb has 6 to 9 Br at 3.25–3.89 Å (uncounted ones from 3.95); Mg has 6 Br at 2.52–2.82 Å; Au has 2 Br at 2.39–2.49 Å.
Volume 29.96 Å³/atom. Energy +3.4 meV/atom.

S19, with 56 atoms in the cell that was calculated:
P1; a 9.822, b 13.049, c 13.468, α 90.8, β 90.2, γ 105.7
Rb 0.627 0.303 0.057
Rb 0.417 0.720 0.298
Rb 0.942 0.704 0.377
Rb 0.055 0.305 0.198
Rb 0.618 0.298 0.575
Rb 0.428 0.706 0.788
Rb 0.921 0.705 0.888
Rb 0.061 0.307 0.698
Mg 0.705 0.068 0.355
Mg 0.320 0.968 0.105
Mg 0.812 0.961 0.092
Mg 0.203 0.055 0.348
Mg 0.705 0.065 0.854
Mg 0.313 0.964 0.607
Mg 0.808 0.956 0.593
Mg 0.202 0.052 0.847
Au 0.110 0.642 0.098
Au 0.264 0.503 0.509
Au 0.406 0.372 0.398
Au 0.611 0.621 0.131
Au 0.106 0.642 0.597
Au 0.263 0.502 0.005
Au 0.405 0.374 0.888
Au 0.663 0.624 0.537
Br 0.721 0.254 0.297
Br 0.318 0.772 0.039
Br 0.816 0.768 0.153
Br 0.190 0.236 0.426
Br 0.623 0.514 0.385
Br 0.403 0.472 0.147
Br 0.134 0.521 0.361
Br 0.901 0.511 0.152
Br 0.441 0.058 0.445
Br 0.575 0.965 0.190
Br 0.074 0.955 0.009
Br 0.942 0.044 0.262
Br 0.686 0.875 0.429
Br 0.325 0.150 0.189
Br 0.842 0.144 0.020
Br 0.195 0.874 0.263
Br 0.728 0.253 0.801
Br 0.315 0.772 0.537
Br 0.757 0.757 0.665
Br 0.193 0.237 0.922
Br 0.614 0.521 0.883
Br 0.399 0.474 0.651
Br 0.123 0.523 0.864
Br 0.898 0.513 0.651
Br 0.444 0.059 0.943
Br 0.571 0.968 0.690
Br 0.067 0.948 0.509
Br 0.938 0.038 0.761
Br 0.682 0.874 0.932
Br 0.317 0.146 0.688
Br 0.838 0.143 0.521
Br 0.191 0.868 0.766
Rb has 7 to 9 Br at 3.26–4.06 Å (uncounted ones from 3.99); Mg has 6 Br at 2.52–2.84 Å; Au has 2 Br at 2.39–2.45 Å.
Volume 29.68 Å³/atom. Energy +3.5 meV/atom.

S20, with 56 atoms in the cell that was calculated:
P1; a 6.724, b 9.772, c 25.584, α 96.1, β 91.3, γ 90.1
Rb 0.495 0.228 0.142
Rb 0.543 0.182 0.359
Rb 0.783 0.731 0.353
Rb 0.705 0.775 0.136
Rb 0.996 0.230 0.642
Rb 0.043 0.181 0.859
Rb 0.283 0.730 0.853
Rb 0.207 0.776 0.636
Mg 0.135 0.408 0.020
Mg 0.134 0.040 0.469
Mg 0.113 0.545 0.477
Mg 0.124 0.914 0.028
Mg 0.635 0.409 0.521
Mg 0.634 0.039 0.969
Mg 0.613 0.543 0.977
Mg 0.625 0.916 0.528
Au 0.411 0.583 0.250
Au 0.068 0.546 0.179
Au 0.887 0.076 0.251
Au 0.181 0.405 0.316
Au 0.912 0.582 0.750
Au 0.569 0.547 0.679
Au 0.388 0.076 0.751
Au 0.681 0.404 0.816
Br 0.992 0.355 0.115
Br 0.013 0.055 0.375
Br 0.249 0.594 0.382
Br 0.245 0.908 0.122
Br 0.179 0.217 0.246
Br 0.691 0.435 0.257
Br 0.598 0.936 0.254
Br 0.130 0.740 0.245
Br 0.305 0.155 0.015
Br 0.305 0.306 0.472
Br 0.950 0.800 0.482
Br 0.946 0.648 0.025
Br 0.790 0.447 0.430
Br 0.793 0.031 0.062
Br 0.457 0.509 0.068
Br 0.464 0.921 0.434
Br 0.493 0.356 0.615
Br 0.513 0.054 0.875
Br 0.749 0.592 0.882
Br 0.746 0.909 0.622
Br 0.680 0.216 0.746
Br 0.192 0.434 0.757
Br 0.099 0.936 0.754
Br 0.632 0.741 0.745
Br 0.806 0.156 0.515
Br 0.805 0.304 0.972
Br 0.450 0.799 0.982
Br 0.446 0.649 0.525
Br 0.289 0.445 0.930
Br 0.294 0.032 0.562
Br 0.958 0.510 0.568
Br 0.963 0.920 0.934
Rb has 7 to 9 Br at 3.34–3.99 Å; Mg has 6 Br at 2.52–2.86 Å; Au has 2 Br at 2.38–2.45 Å.
Volume 29.84 Å³/atom. Energy +3.6 meV/atom.

S167, with 14 atoms in the cell that was calculated:
P21/m; a 6.813, b 7.259, c 9.014, α 90.0, β 104.3, γ 90.0
Rb 2e 0.205 0.750 0.546
Mg 2e 0.910 0.750 0.987
Au 2e 0.437 0.250 0.813
Br 2e 0.660 0.750 0.460
Br 2e 0.480 0.250 0.087
Br 4f 0.973 0.498 0.800
Rb has 9 Br at 3.37–3.75 Å; Mg has 5 Br at 2.57–2.61 Å; Au has 2 Br at 2.39–2.41 Å.
Volume 30.86 Å³/atom. Energy +11.4 meV/atom.
By those neighbours, the Rb polyhedra share corners, edges and faces with one another and form sheets; the Mg polyhedra share edges with one another and form chains; no two Au share an anion. All the bonds between cations and anions together form a three-dimensional network.

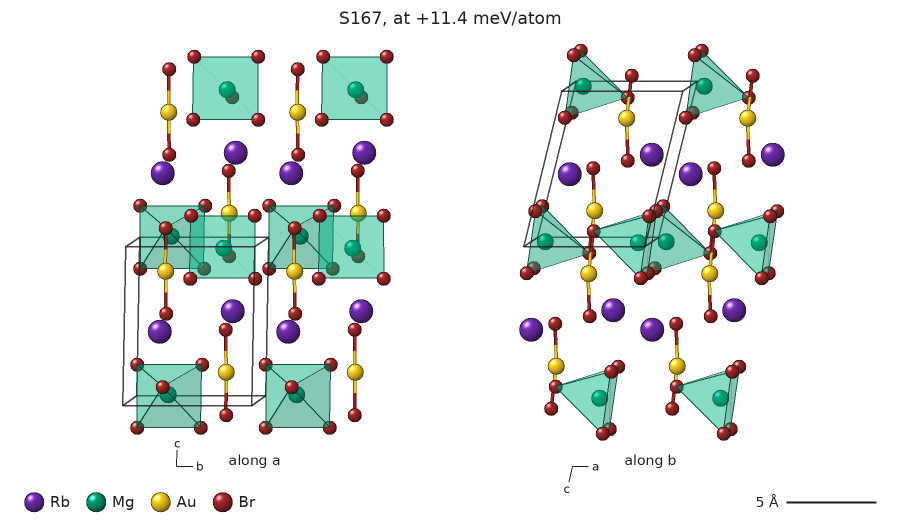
S167, at +11.4 meV/atom, seen along a (left) and along b (right), with its conventional cell outlined. Polyhedra are drawn round Mg, and the bonds of Rb are left out.

S194, with 28 atoms in the cell that was calculated:
P21/m; a 6.757, b 7.267, c 17.789, α 90.0, β 100.2, γ 90.0
Rb 2e 0.157 0.750 0.770
Rb 2e 0.261 0.750 0.272
Mg 2e 0.911 0.750 0.494
Mg 2e 0.068 0.750 0.997
Au 2e 0.545 0.750 0.594
Au 2e 0.583 0.750 0.092
Br 2e 0.620 0.750 0.730
Br 2e 0.729 0.750 0.224
Br 2e 0.525 0.750 0.457
Br 2e 0.420 0.750 0.959
Br 4f 0.009 0.502 0.600
Br 4f 0.096 0.001 0.100
Rb has 9 Br at 3.33–3.72 Å; Mg has 5 Br at 2.58–2.61 Å; Au has 2 Br at 2.39–2.41 Å.
Volume 30.70 Å³/atom. Energy +12.2 meV/atom.
By those neighbours, the Rb polyhedra share corners, edges and faces with one another and form sheets; the Mg polyhedra share edges with one another and form chains; no two Au share an anion. All the bonds between cations and anions together form a three-dimensional network.

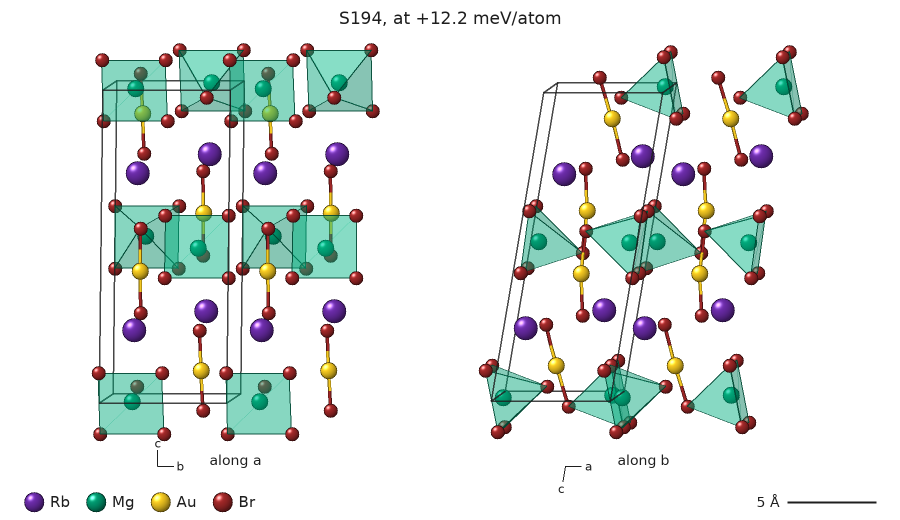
S194, at +12.2 meV/atom, seen along a (left) and along b (right), with its conventional cell outlined. Polyhedra are drawn round Mg, and the bonds of Rb are left out.

S244, with 28 atoms in the cell that was calculated:
P21/c; a 8.843, b 13.625, c 7.253, α 90.0, β 90.2, γ 90.0
Rb 4e 0.094 0.146 0.245
Mg 4e 0.597 0.205 0.747
Au 4e 0.669 0.533 0.751
Br 4e 0.205 0.753 0.505
Br 4e 0.602 0.750 0.003
Br 4e 0.931 0.923 0.251
Br 4e 0.396 0.516 0.750
Rb has 9 Br at 3.37–3.79 Å; Mg has 5 Br at 2.56–2.61 Å; Au has 2 Br at 2.39–2.42 Å.
Volume 31.21 Å³/atom. Energy +13.5 meV/atom.
By those neighbours, the Rb polyhedra share corners, edges and faces with one another and form sheets; the Mg polyhedra share edges with one another and form chains; no two Au share an anion. All the bonds between cations and anions together form a three-dimensional network.

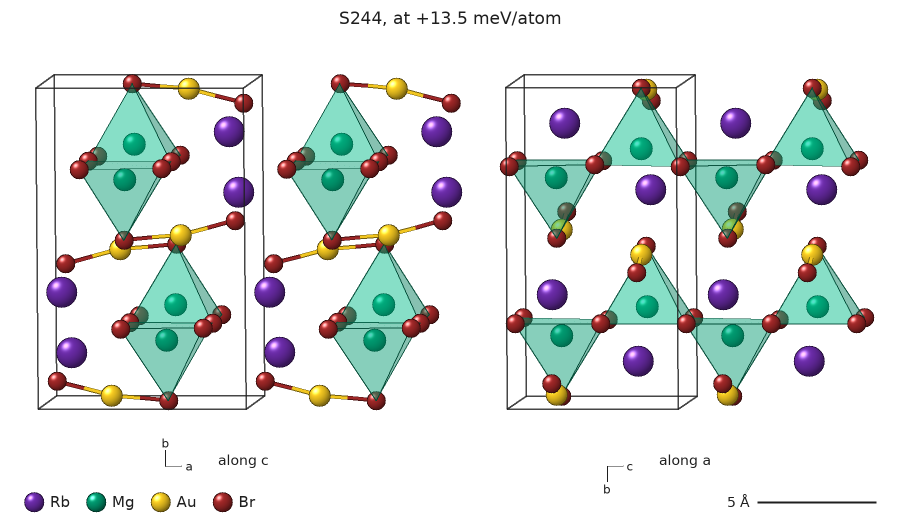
S244, at +13.5 meV/atom, seen along c (left) and along a (right), with its conventional cell outlined. Polyhedra are drawn round Mg, and the bonds of Rb are left out.

The lowest state's formation energy from the elements is -1.325 eV per atom. It lies at +59.5 meV/atom against the lowest mixture of the competing phases that were tried. At 0 K in this potential, RbMgAuBr4 is unstable against decomposition into RbAuBr4, Au, RbMgBr3 and MgBr2. In this potential, at 100, 200, 300 and 450 K RbMgAuBr4 is unstable, and would split into Au, MgBr2, RbAuBr4 and RbMgBr3; at 600, 750 and 900 K it is unstable, and would split into Au, RbMgBr3 and Br2 gas.
